# Growing a film: the amorphous limit and substrates: V3Sn5ClO12, polymorph F1

The nominal charges in V3Sn5ClO12 are V +5, Sn +2, Cl -1 and O -2.

Five copies of S1, of 126 atoms each, were melted in the learned potential at 2500 K, which is superheated and no melting point, and held there for 8 ps. Each liquid was relaxed as it stood, and also cooled from 1875 to 500 K at 43 K/ps and then relaxed.

To melt it, the crystal was expanded and heated in steps. The slowest element's mean square displacement in each step, as the median of the five, and then in each held liquid over its second half:
```
1200 K  0.46 Å²
1600 K  0.83 Å²
2000 K  3.25 Å²
2500 K  8.77 Å²
in the liquids: 7.6 9.6 8.1 12.6 13.4 Å²
```

Energies in meV/atom at 0 K. Strongest Bragg peak (S1 has 0.98; above 0.5 not counted as a glass). Share of the nominal anions bonded to another one.
```
melt  quench   E - E(S1)  V/V(S1)  Bragg peak  paired anions
   1  at once     +157.6     1.32        0.13           0.00
   2  at once     +158.7     1.32        0.16           0.00
   3  at once     +149.0     1.30        0.19           0.00
   4  at once     +158.4     1.34        0.16           0.00
   5  at once     +148.9     1.31        0.16           0.00
   1  cooled      +118.3     1.38        0.22           0.00
   2  cooled      +112.9     1.39        0.20           0.00
   3  cooled      +121.0     1.37        0.12           0.00
   4  cooled      +112.5     1.37        0.14           0.00
   5  cooled      +119.3     1.37        0.15           0.00
at once: 5 glasses, lowest +148.9, mean +154.5, standard deviation 5.1
cooled: 5 glasses, lowest +112.5, mean +116.8, standard deviation 3.9
```

The samples are small and were cooled in picoseconds, so a real amorphous film would lie lower, and the limit is an upper bound. The standard deviation is between melts, and leaves out the error of the potential. Only lattices were compared, with nothing calculated of the interface or of reactions at it. Matches in large cells often arise by chance.

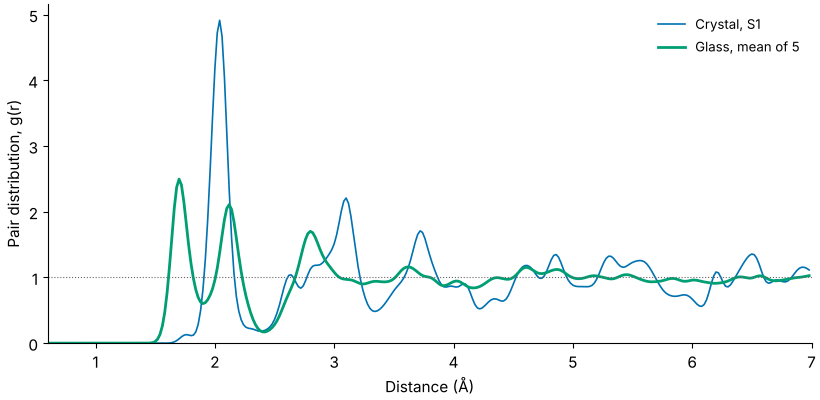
The pair distribution of all atoms in S1 and in the cooled glasses, broadened by 0.05 Å.

Each close polymorph's matches follow. Planes are indexed in the conventional cell on the first line, and a positive strain stretches the film.

```
F1: Cm, a b c 14.263 9.332 13.172, angles 90.0 110.4 90.0, from DFT, at this ordering's positions with shared sites taken as one
substrate  face        film plane  cells, film:substrate  area (Å²)  film's strains (%)
MgO        (0 0 1)     (1 1 0)                      1:12      105.2  +0.78 -2.83
BaF2       (1 1 0)     (1 1 0)                       1:4      107.5  +2.92 -2.71
MgF2       (1 1 0)     (1 0 0)                       1:6      118.1  -1.33 -2.60
substrates that match: 3 of 29
```

```
F2: P1, a b c 6.245 7.316 12.803, angles 98.4 96.9 101.9, from DFT, at this ordering's positions with shared sites taken as one
substrate  face        film plane  cells, film:substrate  area (Å²)  film's strains (%)
MgO        (1 1 0)     (0 0 1)                       2:7       86.8  -0.68 -2.31
SiC        (0 0 0 1)   (0 1 1)                      1:12       98.2  +2.11 -1.55
substrates that match: 2 of 29
```

```
F3: P1, a b c 9.514 9.990 11.079, angles 113.0 106.6 99.2, from DFT, at this ordering's positions with shared sites taken as one
substrate  face        film plane  cells, film:substrate  area (Å²)  film's strains (%)
AlN        (0 0 0 1)   (0 1 0)                      1:12      100.0  +1.20 -2.20
Cu         (1 1 1)     (1 0 -1)                     1:20      109.8  +2.34 -1.50
LiF        (0 0 1)     (1 0 -1)                     1:14      110.7  +2.42 -0.75
substrates that match: 3 of 29
```

Those substrates' conventional cells, in Å, as relaxed in r²SCAN+rVV10:
```
MgO      Fm-3m     4.187 4.187 4.187
BaF2     Fm-3m     6.166 6.166 6.166
MgF2     P4_2/mnm  4.595 4.595 3.030
SiC      P6_3mc    3.074 3.074 10.063
AlN      P6_3mc    3.101 3.101 4.969
Cu       Fm-3m     3.561 3.561 3.561
LiF      Fm-3m     3.977 3.977 3.977
```
